# The search for the structures of Na9CaCu9Hg6Pd2Br36

The nominal charges in Na9CaCu9Hg6Pd2Br36 are Na +1, Ca +2, Cu +1, Hg +2, Pd +2 and Br -1. A search relaxed 41638 starts, in cells of up to 63 atoms, and found 4730 distinct states, numbered from the lowest. These energies come from a learned interatomic potential, not from DFT, and are for static structures at zero pressure. They are in meV per atom above the lowest state. A structure is given by its space group, its conventional cell in Å and degrees, and one atom of each site, with its Wyckoff position and fractional coordinates. Wave vectors and meshes refer to the primitive cell that was calculated, which isn't always the one printed. An atom's neighbours are those within 1.2 times the distance of its nearest, with each distance scaled by the two atoms' covalent radii, and any within the sum of those radii.

## The course of the search

Of the states, 113 lie within 5 meV/atom of the lowest, 714 within 10, 3100 within 25, 4616 within 50 and 4730 within 100. After the first search, 3 more lineages each began from starts of their own, and then all were merged. Before the merger the first search ended at +6.0 meV/atom, and the others at +9.3, +7.3 and +5.3. No start reached the lowest state directly: it came from changing or reordering another, so a lower state may well exist. Within 50 meV/atom of it, starts reached 4503 states, 3871 of them only once and 130 twice. By the Chao1 estimate about 57179 more in that range were missed.

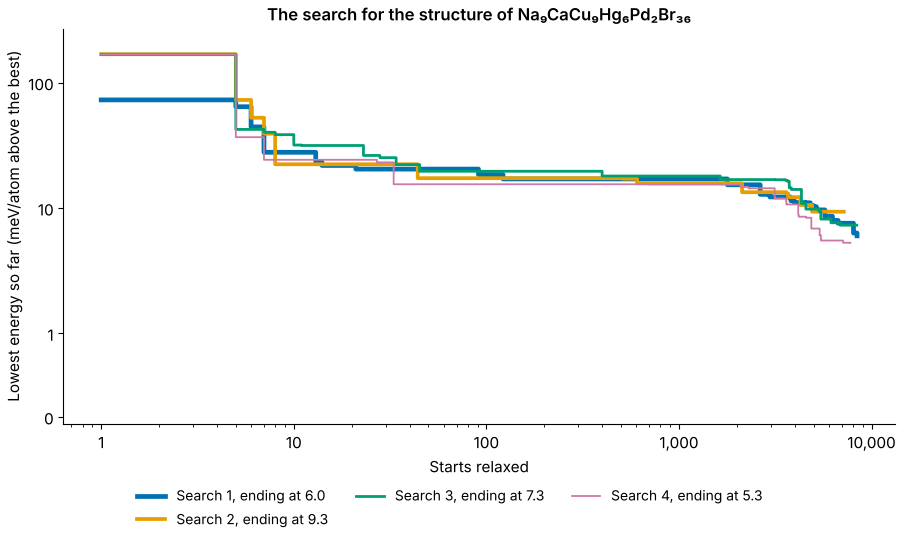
The lowest energy against the number of starts in 4 independent searches, which ended at 6.0, 9.3, 7.3 and 5.3 meV/atom above the lowest state. The first search's last step came from reordering its atoms. They were then merged, and 9,900 more starts, not shown, lowered it by 5.3 meV/atom. The energy axis is linear up to 1 meV/atom and logarithmic above.

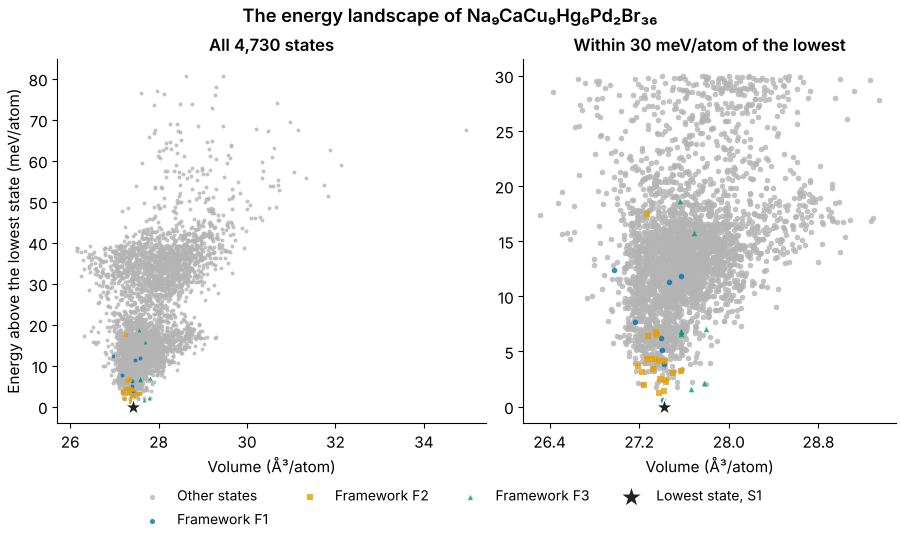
The energy and volume of the 4,730 states that the search relaxed fully, of which 3,348 lie within 30 meV/atom of the lowest. The lowest, S1, has space group P1 and 27.42 Å³/atom. Only the lower starts were followed to the end, so high states are under-counted. A framework's colour marks any state that loosely matches its geometry, in a cell of any size.

## The low-lying structures

S1, with 63 atoms in the cell that was calculated:
P1; a 11.846, b 12.323, c 14.325, α 106.3, β 105.4, γ 110.0
Na 0.877 0.072 0.853
Na 0.712 0.563 0.505
Na 0.385 0.582 0.846
Na 0.711 0.897 0.508
Na 0.726 0.230 0.513
Na 0.893 0.729 0.852
Na 0.554 0.062 0.174
Na 0.232 0.094 0.526
Na 0.568 0.410 0.182
Ca 0.541 0.734 0.183
Cu 0.896 0.475 0.012
Cu 0.240 0.801 0.685
Cu 0.540 0.179 0.883
Cu 0.426 0.252 0.322
Cu 0.198 0.805 0.210
Cu 0.350 0.545 0.460
Cu 0.211 0.458 0.214
Cu 0.172 0.114 0.195
Cu 0.189 0.696 0.950
Hg 0.176 0.388 0.947
Hg 0.563 0.401 0.698
Hg 0.918 0.894 0.325
Hg 0.912 0.228 0.334
Hg 0.981 0.604 0.360
Hg 0.203 0.050 0.943
Pd 0.552 0.068 0.686
Pd 0.550 0.732 0.677
Br 0.011 0.994 0.007
Br 0.770 0.134 0.682
Br 0.465 0.772 0.521
Br 0.975 0.977 0.520
Br 0.004 0.338 0.026
Br 0.779 0.476 0.681
Br 0.483 0.124 0.537
Br 0.989 0.322 0.528
Br 0.028 0.684 0.027
Br 0.772 0.805 0.678
Br 0.446 0.410 0.480
Br 0.999 0.667 0.547
Br 0.326 0.650 0.669
Br 0.135 0.829 0.360
Br 0.823 0.483 0.169
Br 0.309 0.668 0.220
Br 0.336 0.013 0.696
Br 0.102 0.124 0.338
Br 0.773 0.780 0.133
Br 0.326 0.018 0.221
Br 0.340 0.337 0.698
Br 0.123 0.463 0.347
Br 0.794 0.133 0.141
Br 0.302 0.311 0.179
Br 0.659 0.321 0.343
Br 0.431 0.480 0.014
Br 0.116 0.147 0.812
Br 0.665 0.385 0.897
Br 0.655 0.656 0.340
Br 0.428 0.802 0.020
Br 0.112 0.481 0.811
Br 0.631 0.689 0.833
Br 0.661 0.986 0.341
Br 0.455 0.155 0.018
Br 0.143 0.810 0.825
Br 0.621 0.019 0.841
Na has 6 Br at 2.82–3.09 Å; Ca has 6 Br at 2.81–2.94 Å; Cu has 3 or 4 Br at 2.36–2.70 Å; Hg has 2 to 4 Br at 2.45–2.92 Å (uncounted ones from 2.94); Pd has 4 Br at 2.44–2.47 Å.
Volume 27.42 Å³/atom. Energy 0.0 meV/atom.
By those neighbours, the Na polyhedra share corners and edges with one another and form a three-dimensional network; no two Ca share an anion; the Cu polyhedra share corners and edges with one another and form sheets; the Hg polyhedra share corners with one another and form isolated groups; no two Pd share an anion. All the bonds between cations and anions together form a three-dimensional network.

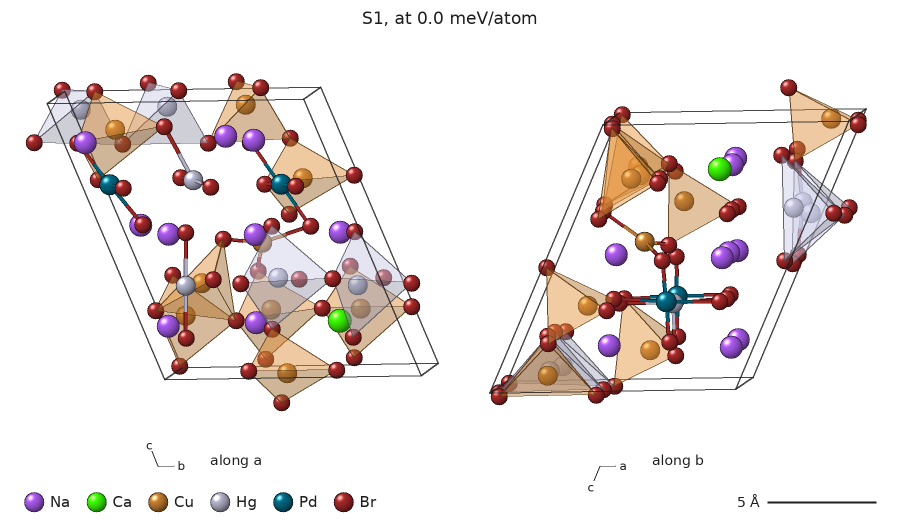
S1, at 0.0 meV/atom, seen along a (left) and along b (right), with its conventional cell outlined. Polyhedra are drawn round Cu and Hg where four to nine neighbours enclose it, and the bonds of Na and Ca are left out.

S2, with 63 atoms in the cell that was calculated:
P1; a 11.898, b 12.318, c 14.288, α 105.9, β 105.3, γ 110.6
Na 0.885 0.086 0.857
Na 0.713 0.568 0.509
Na 0.385 0.565 0.846
Na 0.707 0.898 0.509
Na 0.727 0.233 0.511
Na 0.889 0.736 0.850
Na 0.561 0.073 0.181
Na 0.230 0.087 0.526
Na 0.565 0.414 0.174
Ca 0.541 0.729 0.183
Cu 0.891 0.463 0.004
Cu 0.243 0.801 0.691
Cu 0.543 0.182 0.884
Cu 0.427 0.263 0.320
Cu 0.236 0.835 0.248
Cu 0.349 0.546 0.464
Cu 0.188 0.450 0.193
Cu 0.176 0.377 0.934
Cu 0.170 0.120 0.196
Hg 0.564 0.399 0.697
Hg 0.915 0.894 0.327
Hg 0.918 0.229 0.334
Hg 0.973 0.591 0.362
Hg 0.188 0.690 0.964
Hg 0.205 0.072 0.946
Pd 0.553 0.071 0.686
Pd 0.548 0.734 0.680
Br 0.012 0.999 0.007
Br 0.769 0.137 0.680
Br 0.462 0.774 0.524
Br 0.972 0.980 0.522
Br 0.014 0.347 0.014
Br 0.782 0.479 0.685
Br 0.482 0.123 0.535
Br 0.990 0.324 0.527
Br 0.015 0.691 0.037
Br 0.769 0.809 0.680
Br 0.448 0.414 0.483
Br 0.000 0.666 0.550
Br 0.326 0.650 0.675
Br 0.129 0.827 0.367
Br 0.824 0.481 0.170
Br 0.306 0.673 0.215
Br 0.338 0.013 0.698
Br 0.105 0.125 0.340
Br 0.774 0.781 0.135
Br 0.325 0.022 0.216
Br 0.340 0.330 0.694
Br 0.127 0.463 0.343
Br 0.795 0.131 0.141
Br 0.303 0.316 0.181
Br 0.660 0.327 0.344
Br 0.418 0.482 0.017
Br 0.118 0.156 0.810
Br 0.663 0.391 0.901
Br 0.654 0.656 0.342
Br 0.439 0.810 0.018
Br 0.112 0.474 0.811
Br 0.629 0.689 0.835
Br 0.658 0.985 0.339
Br 0.455 0.154 0.018
Br 0.143 0.819 0.829
Br 0.625 0.025 0.842
Na has 6 Br at 2.84–3.17 Å; Ca has 6 Br at 2.82–2.94 Å; Cu has 3 or 4 Br at 2.36–2.70 Å; Hg has 3 or 4 Br at 2.45–2.92 Å (uncounted ones from 3.01); Pd has 4 Br at 2.44–2.47 Å.
Volume 27.41 Å³/atom. Energy +0.6 meV/atom.
By those neighbours, the Na polyhedra share corners and edges with one another and form a three-dimensional network; no two Ca share an anion; the Cu polyhedra share corners and edges with one another and form chains; the Hg polyhedra share corners with one another and form isolated groups; no two Pd share an anion. All the bonds between cations and anions together form a three-dimensional network.

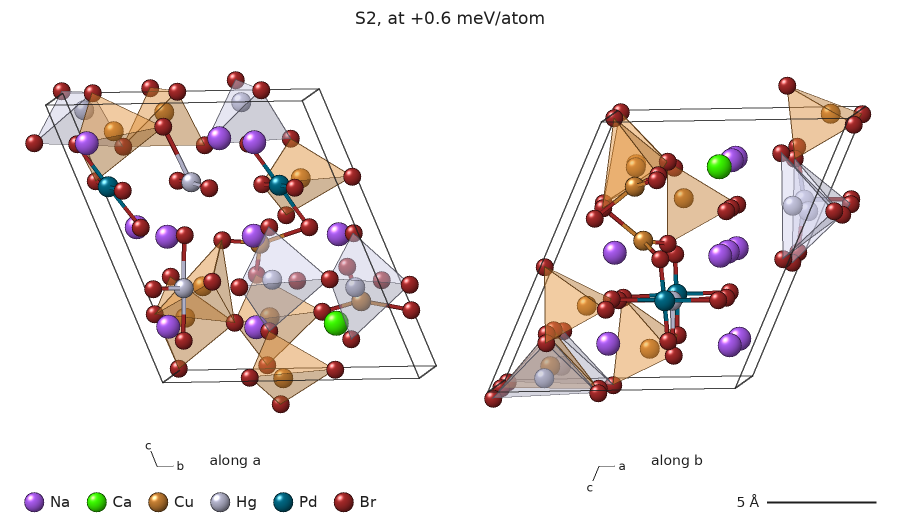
S2, at +0.6 meV/atom, seen along a (left) and along b (right), with its conventional cell outlined. Polyhedra are drawn round Cu and Hg where four to nine neighbours enclose it, and the bonds of Na and Ca are left out.

S3, with 63 atoms in the cell that was calculated:
P1; a 11.873, b 12.357, c 14.314, α 106.1, β 105.8, γ 110.5
Na 0.889 0.090 0.859
Na 0.713 0.573 0.515
Na 0.390 0.565 0.846
Na 0.248 0.770 0.538
Na 0.724 0.907 0.515
Na 0.720 0.231 0.511
Na 0.886 0.728 0.853
Na 0.563 0.074 0.183
Na 0.550 0.411 0.176
Ca 0.556 0.738 0.189
Cu 0.882 0.450 0.978
Cu 0.547 0.185 0.893
Cu 0.212 0.127 0.672
Cu 0.419 0.261 0.317
Cu 0.247 0.840 0.251
Cu 0.317 0.522 0.493
Cu 0.192 0.462 0.203
Cu 0.186 0.389 0.946
Cu 0.162 0.122 0.196
Hg 0.545 0.368 0.674
Hg 0.962 0.925 0.338
Hg 0.924 0.238 0.337
Hg 0.912 0.572 0.347
Hg 0.191 0.692 0.963
Hg 0.199 0.042 0.940
Pd 0.552 0.075 0.689
Pd 0.559 0.734 0.681
Br 0.009 0.997 0.007
Br 0.767 0.140 0.681
Br 0.478 0.765 0.518
Br 0.988 0.985 0.532
Br 0.017 0.350 0.016
Br 0.777 0.474 0.682
Br 0.468 0.118 0.535
Br 0.989 0.329 0.530
Br 0.015 0.683 0.035
Br 0.783 0.816 0.688
Br 0.451 0.418 0.483
Br 0.989 0.659 0.541
Br 0.334 0.647 0.669
Br 0.124 0.810 0.357
Br 0.800 0.469 0.154
Br 0.318 0.678 0.218
Br 0.339 0.014 0.705
Br 0.124 0.149 0.353
Br 0.792 0.800 0.147
Br 0.322 0.022 0.215
Br 0.322 0.332 0.675
Br 0.125 0.482 0.350
Br 0.800 0.138 0.144
Br 0.296 0.319 0.182
Br 0.655 0.327 0.345
Br 0.427 0.489 0.020
Br 0.132 0.161 0.822
Br 0.653 0.386 0.889
Br 0.670 0.662 0.346
Br 0.443 0.812 0.020
Br 0.117 0.472 0.813
Br 0.634 0.694 0.839
Br 0.665 0.991 0.344
Br 0.454 0.155 0.021
Br 0.130 0.804 0.821
Br 0.629 0.030 0.845
Na has 6 Br at 2.82–3.32 Å; Ca has 6 Br at 2.84–2.96 Å; Cu has 3 or 4 Br at 2.37–2.80 Å; Hg has 2 to 5 Br at 2.43–2.98 Å (uncounted ones from 3.04); Pd has 4 Br at 2.44–2.47 Å.
Volume 27.38 Å³/atom. Energy +1.2 meV/atom.
By those neighbours, the Na polyhedra share corners and edges with one another and form a three-dimensional network; no two Ca share an anion; the Cu polyhedra share corners and edges with one another and form sheets; the Hg polyhedra share corners with one another and form isolated groups; no two Pd share an anion. All the bonds between cations and anions together form a three-dimensional network.

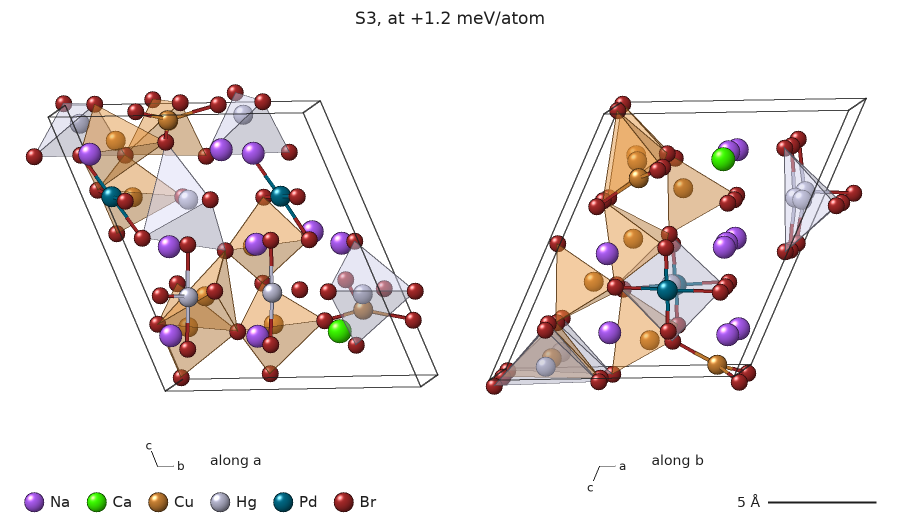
S3, at +1.2 meV/atom, seen along a (left) and along b (right), with its conventional cell outlined. Polyhedra are drawn round Cu and Hg where four to nine neighbours enclose it, and the bonds of Na and Ca are left out.

S4, with 63 atoms in the cell that was calculated:
P1; a 11.832, b 12.352, c 14.367, α 107.1, β 104.9, γ 110.1
Na 0.970 0.775 0.853
Na 0.801 0.944 0.513
Na 0.459 0.263 0.849
Na 0.288 0.763 0.537
Na 0.788 0.607 0.515
Na 0.795 0.283 0.513
Na 0.962 0.129 0.855
Na 0.622 0.112 0.177
Na 0.629 0.775 0.183
Ca 0.630 0.444 0.189
Cu 0.095 0.520 0.982
Cu 0.347 0.710 0.895
Cu 0.459 0.539 0.671
Cu 0.903 0.070 0.320
Cu 0.009 0.409 0.211
Cu 0.180 0.978 0.496
Cu 0.007 0.769 0.248
Cu 0.030 0.084 0.192
Cu 0.755 0.246 0.944
Hg 0.783 0.557 0.975
Hg 0.131 0.305 0.677
Hg 0.370 0.410 0.337
Hg 0.422 0.103 0.339
Hg 0.434 0.762 0.346
Hg 0.732 0.901 0.929
Pd 0.140 0.616 0.691
Pd 0.118 0.945 0.679
Br 0.993 0.010 0.005
Br 0.916 0.544 0.682
Br 0.037 0.752 0.517
Br 0.539 0.544 0.530
Br 0.026 0.685 0.024
Br 0.906 0.209 0.681
Br 0.071 0.419 0.539
Br 0.545 0.204 0.532
Br 0.996 0.345 0.026
Br 0.901 0.873 0.685
Br 0.032 0.066 0.481
Br 0.550 0.875 0.539
Br 0.334 0.017 0.669
Br 0.226 0.544 0.352
Br 0.355 0.681 0.154
Br 0.897 0.548 0.212
Br 0.369 0.689 0.706
Br 0.228 0.199 0.349
Br 0.355 0.350 0.148
Br 0.899 0.205 0.222
Br 0.358 0.342 0.683
Br 0.234 0.873 0.357
Br 0.348 0.006 0.146
Br 0.886 0.868 0.183
Br 0.690 0.021 0.345
Br 0.579 0.532 0.018
Br 0.691 0.664 0.822
Br 0.234 0.505 0.889
Br 0.678 0.682 0.344
Br 0.593 0.219 0.024
Br 0.699 0.338 0.816
Br 0.199 0.143 0.835
Br 0.681 0.354 0.347
Br 0.569 0.865 0.022
Br 0.684 0.020 0.815
Br 0.218 0.817 0.844
Na has 6 Br at 2.83–3.28 Å; Ca has 6 Br at 2.83–2.96 Å; Cu has 3 or 4 Br at 2.36–2.74 Å; Hg has 2 to 5 Br at 2.43–3.04 Å (uncounted ones from 2.94); Pd has 4 Br at 2.44–2.47 Å.
Volume 27.42 Å³/atom. Energy +1.5 meV/atom.
By those neighbours, the Na polyhedra share corners and edges with one another and form a three-dimensional network; no two Ca share an anion; the Cu polyhedra share corners and edges with one another and form chains; the Hg polyhedra share corners with one another and form isolated groups; no two Pd share an anion. All the bonds between cations and anions together form a three-dimensional network.

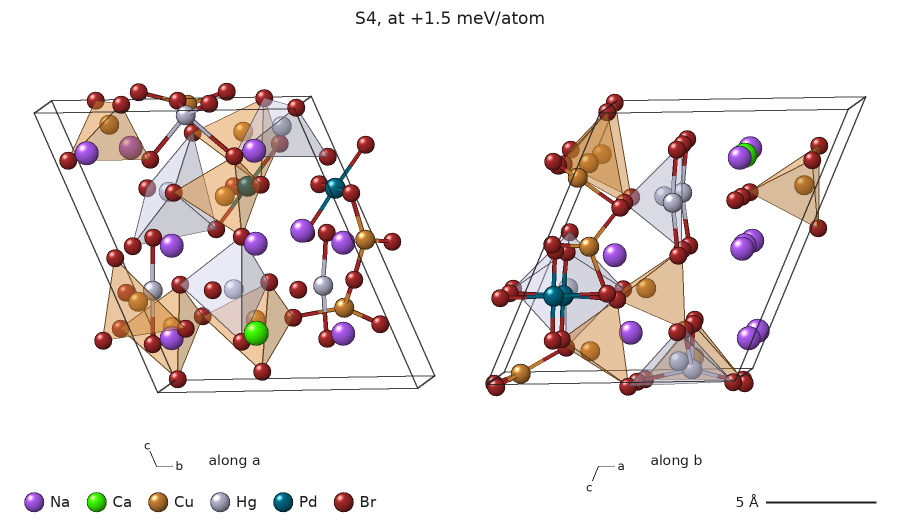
S4, at +1.5 meV/atom, seen along a (left) and along b (right), with its conventional cell outlined. Polyhedra are drawn round Cu and Hg where four to nine neighbours enclose it, and the bonds of Na and Ca are left out.

S5, with 63 atoms in the cell that was calculated:
P1; a 11.890, b 12.462, c 14.339, α 106.5, β 104.9, γ 110.9
Na 0.893 0.075 0.867
Na 0.896 0.402 0.872
Na 0.398 0.584 0.861
Na 0.225 0.733 0.530
Na 0.737 0.912 0.525
Na 0.711 0.227 0.511
Na 0.900 0.732 0.848
Na 0.559 0.058 0.176
Na 0.237 0.409 0.517
Ca 0.554 0.733 0.191
Cu 0.540 0.599 0.448
Cu 0.539 0.169 0.895
Cu 0.224 0.122 0.678
Cu 0.488 0.351 0.327
Cu 0.571 0.388 0.052
Cu 0.173 0.427 0.210
Cu 0.185 0.376 0.943
Cu 0.193 0.132 0.202
Cu 0.184 0.681 0.935
Hg 0.215 0.800 0.211
Hg 0.558 0.374 0.690
Hg 0.964 0.924 0.342
Hg 0.912 0.228 0.329
Hg 0.865 0.549 0.352
Hg 0.201 0.026 0.935
Pd 0.554 0.070 0.693
Pd 0.567 0.733 0.689
Br 0.023 0.993 0.016
Br 0.773 0.144 0.690
Br 0.486 0.768 0.530
Br 0.999 0.994 0.536
Br 0.025 0.333 0.021
Br 0.788 0.468 0.695
Br 0.472 0.120 0.545
Br 0.980 0.309 0.524
Br 0.024 0.669 0.018
Br 0.790 0.820 0.694
Br 0.472 0.430 0.496
Br 0.973 0.655 0.545
Br 0.346 0.656 0.686
Br 0.121 0.805 0.360
Br 0.802 0.472 0.160
Br 0.324 0.658 0.239
Br 0.337 0.999 0.703
Br 0.125 0.147 0.348
Br 0.794 0.795 0.154
Br 0.335 0.026 0.231
Br 0.331 0.333 0.688
Br 0.112 0.473 0.356
Br 0.795 0.123 0.137
Br 0.313 0.324 0.186
Br 0.669 0.310 0.343
Br 0.431 0.483 0.023
Br 0.140 0.152 0.824
Br 0.648 0.371 0.892
Br 0.667 0.663 0.353
Br 0.426 0.797 0.033
Br 0.123 0.465 0.816
Br 0.642 0.684 0.839
Br 0.662 0.983 0.350
Br 0.458 0.163 0.033
Br 0.147 0.797 0.821
Br 0.629 0.024 0.846
Na has 6 Br at 2.82–3.07 Å; Ca has 6 Br at 2.85–2.91 Å; Cu has 3 or 4 Br at 2.34–2.74 Å; Hg has 2 or 4 Br at 2.43–2.87 Å (uncounted ones from 2.97); Pd has 4 Br at 2.44–2.46 Å.
Volume 27.66 Å³/atom. Energy +1.6 meV/atom.
By those neighbours, the Na polyhedra share corners and edges with one another and form a three-dimensional network; no two Ca share an anion; the Cu polyhedra share corners and edges with one another and form isolated groups; the Hg polyhedra share corners with one another and form isolated groups; no two Pd share an anion. All the bonds between cations and anions together form a three-dimensional network.

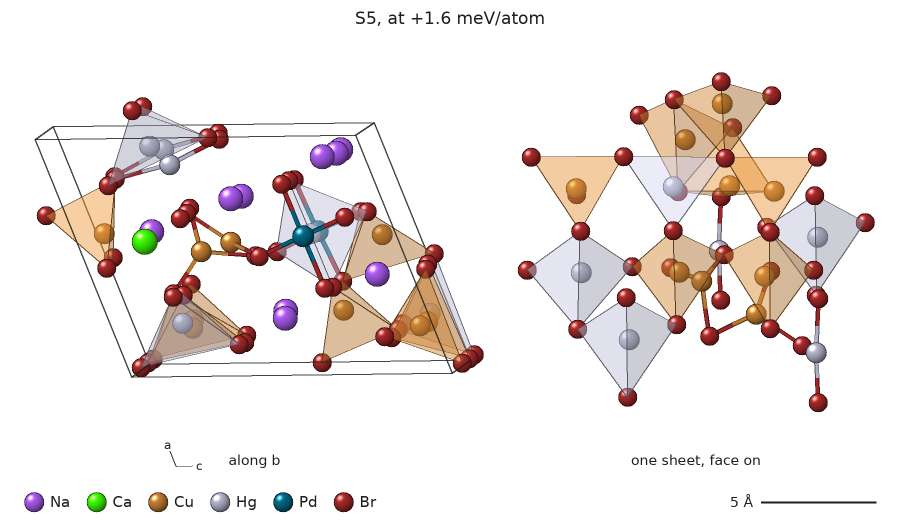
S5, at +1.6 meV/atom, seen along b (left) and as one sheet, face on (right), with its conventional cell outlined. Polyhedra are drawn round Cu and Hg where four to nine neighbours enclose it, and the bonds of Na and Ca are left out.

S6, with 63 atoms in the cell that was calculated:
P1; a 11.840, b 12.467, c 14.230, α 105.8, β 105.5, γ 111.0
Na 0.881 0.077 0.860
Na 0.875 0.405 0.864
Na 0.724 0.580 0.517
Na 0.382 0.554 0.841
Na 0.713 0.900 0.509
Na 0.717 0.230 0.507
Na 0.884 0.733 0.852
Na 0.565 0.075 0.184
Na 0.566 0.417 0.174
Ca 0.559 0.737 0.189
Cu 0.231 0.797 0.685
Cu 0.530 0.182 0.881
Cu 0.195 0.124 0.665
Cu 0.445 0.323 0.334
Cu 0.242 0.828 0.247
Cu 0.335 0.563 0.481
Cu 0.183 0.451 0.191
Cu 0.184 0.386 0.948
Cu 0.195 0.122 0.206
Hg 0.534 0.362 0.677
Hg 0.978 0.918 0.335
Hg 0.928 0.226 0.337
Hg 0.955 0.586 0.348
Hg 0.207 0.708 0.987
Hg 0.201 0.054 0.950
Pd 0.544 0.073 0.684
Pd 0.551 0.744 0.685
Br 0.010 0.995 0.012
Br 0.766 0.145 0.684
Br 0.467 0.788 0.530
Br 0.978 0.971 0.524
Br 0.010 0.332 0.010
Br 0.772 0.474 0.683
Br 0.467 0.125 0.533
Br 0.985 0.321 0.529
Br 0.004 0.671 0.024
Br 0.775 0.820 0.687
Br 0.459 0.449 0.500
Br 0.996 0.655 0.541
Br 0.325 0.656 0.676
Br 0.148 0.821 0.375
Br 0.814 0.477 0.156
Br 0.312 0.668 0.210
Br 0.325 0.008 0.692
Br 0.134 0.146 0.354
Br 0.795 0.797 0.148
Br 0.316 0.000 0.200
Br 0.301 0.325 0.662
Br 0.121 0.464 0.341
Br 0.800 0.128 0.143
Br 0.298 0.315 0.178
Br 0.653 0.327 0.347
Br 0.426 0.488 0.020
Br 0.128 0.158 0.820
Br 0.632 0.384 0.883
Br 0.659 0.658 0.346
Br 0.448 0.811 0.016
Br 0.116 0.481 0.820
Br 0.627 0.692 0.836
Br 0.657 0.987 0.343
Br 0.455 0.155 0.021
Br 0.138 0.814 0.826
Br 0.618 0.030 0.842
Na has 6 Br at 2.82–3.14 Å; Ca has 6 Br at 2.83–2.99 Å; Cu has 3 or 4 Br at 2.36–2.75 Å; Hg has 3 to 5 Br at 2.45–3.05 Å (uncounted ones from 3.00); Pd has 4 Br at 2.44–2.47 Å.
Volume 27.35 Å³/atom. Energy +1.8 meV/atom.
By those neighbours, the Na polyhedra share corners and edges with one another and form a three-dimensional network; no two Ca share an anion; the Cu polyhedra share corners with one another and form sheets; the Hg polyhedra share corners with one another and form isolated groups; no two Pd share an anion. All the bonds between cations and anions together form a three-dimensional network.

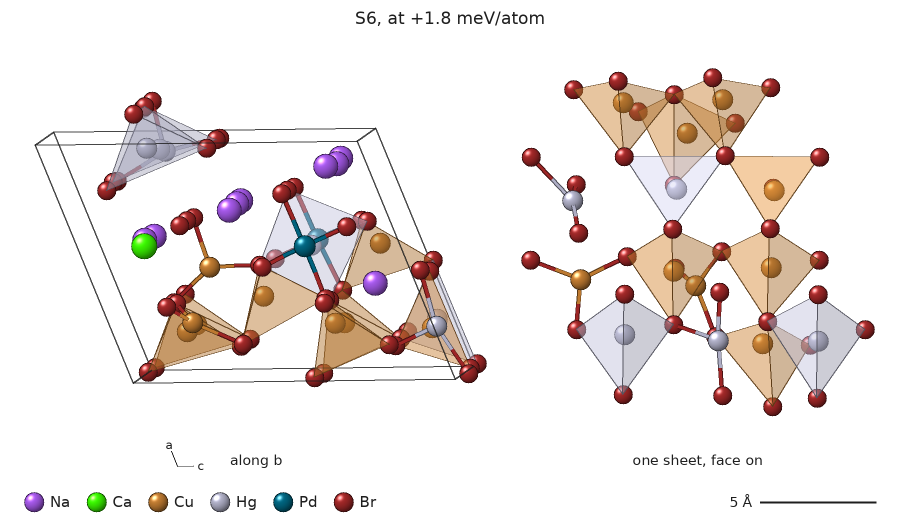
S6, at +1.8 meV/atom, seen along b (left) and as one sheet, face on (right), with its conventional cell outlined. Polyhedra are drawn round Cu and Hg where four to nine neighbours enclose it, and the bonds of Na and Ca are left out.

S7, with 63 atoms in the cell that was calculated:
P1; a 11.849, b 12.345, c 14.351, α 106.3, β 105.1, γ 110.2
Na 0.884 0.081 0.858
Na 0.707 0.567 0.511
Na 0.384 0.573 0.858
Na 0.707 0.900 0.512
Na 0.726 0.233 0.517
Na 0.895 0.733 0.858
Na 0.553 0.066 0.176
Na 0.230 0.092 0.530
Na 0.566 0.414 0.177
Ca 0.543 0.735 0.183
Cu 0.896 0.476 0.997
Cu 0.248 0.803 0.695
Cu 0.559 0.188 0.897
Cu 0.425 0.252 0.335
Cu 0.178 0.818 0.218
Cu 0.336 0.546 0.493
Cu 0.172 0.381 0.924
Cu 0.161 0.098 0.193
Cu 0.193 0.683 0.951
Hg 0.207 0.468 0.204
Hg 0.562 0.402 0.700
Hg 0.916 0.900 0.331
Hg 0.908 0.227 0.336
Hg 0.950 0.600 0.364
Hg 0.200 0.050 0.924
Pd 0.553 0.070 0.691
Pd 0.553 0.734 0.687
Br 0.017 0.998 0.006
Br 0.770 0.138 0.686
Br 0.468 0.771 0.531
Br 0.971 0.984 0.526
Br 0.012 0.350 0.013
Br 0.779 0.478 0.686
Br 0.483 0.123 0.541
Br 0.988 0.326 0.529
Br 0.037 0.691 0.032
Br 0.774 0.809 0.686
Br 0.443 0.414 0.488
Br 0.996 0.670 0.554
Br 0.328 0.647 0.679
Br 0.127 0.829 0.369
Br 0.826 0.485 0.172
Br 0.328 0.705 0.248
Br 0.336 0.011 0.699
Br 0.102 0.128 0.342
Br 0.778 0.784 0.139
Br 0.330 0.024 0.232
Br 0.341 0.334 0.704
Br 0.124 0.472 0.357
Br 0.796 0.137 0.144
Br 0.304 0.308 0.187
Br 0.656 0.326 0.347
Br 0.413 0.482 0.026
Br 0.116 0.157 0.811
Br 0.666 0.394 0.906
Br 0.654 0.658 0.343
Br 0.430 0.807 0.024
Br 0.110 0.479 0.810
Br 0.632 0.688 0.841
Br 0.662 0.990 0.342
Br 0.455 0.157 0.021
Br 0.146 0.810 0.828
Br 0.624 0.022 0.845
Na has 6 Br at 2.84–3.11 Å; Ca has 6 Br at 2.85–2.92 Å; Cu has 3 or 4 Br at 2.36–2.83 Å (uncounted ones from 2.91); Hg has 2 to 4 Br at 2.44–2.93 Å (uncounted ones from 2.95); Pd has 4 Br at 2.44–2.47 Å.
Volume 27.54 Å³/atom. Energy +1.8 meV/atom.
By those neighbours, the Na polyhedra share corners and edges with one another and form a three-dimensional network; no two Ca share an anion; the Cu polyhedra share corners and edges with one another and form chains; the Hg polyhedra share corners with one another and form isolated groups; no two Pd share an anion. All the bonds between cations and anions together form a three-dimensional network.

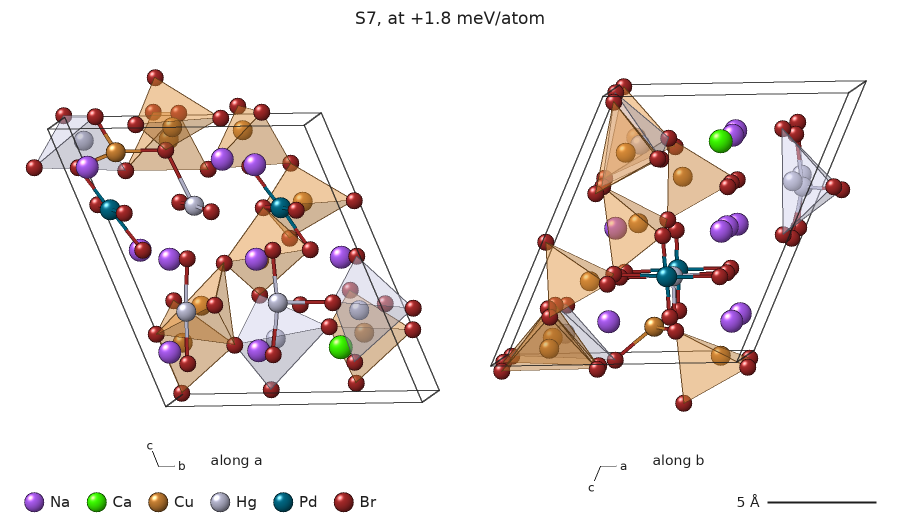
S7, at +1.8 meV/atom, seen along a (left) and along b (right), with its conventional cell outlined. Polyhedra are drawn round Cu and Hg where four to nine neighbours enclose it, and the bonds of Na and Ca are left out.

S8, with 63 atoms in the cell that was calculated:
P1; a 11.857, b 12.340, c 14.265, α 106.4, β 106.0, γ 109.9
Na 0.878 0.406 0.867
Na 0.709 0.571 0.518
Na 0.383 0.555 0.843
Na 0.242 0.765 0.536
Na 0.729 0.908 0.523
Na 0.721 0.229 0.516
Na 0.884 0.738 0.858
Na 0.561 0.073 0.187
Na 0.552 0.408 0.175
Ca 0.557 0.737 0.191
Cu 0.879 0.133 0.968
Cu 0.539 0.181 0.896
Cu 0.218 0.125 0.680
Cu 0.420 0.261 0.320
Cu 0.241 0.837 0.249
Cu 0.318 0.519 0.501
Cu 0.201 0.467 0.213
Cu 0.185 0.381 0.946
Cu 0.160 0.122 0.194
Hg 0.537 0.363 0.682
Hg 0.958 0.920 0.338
Hg 0.931 0.240 0.342
Hg 0.905 0.568 0.346
Hg 0.202 0.714 0.981
Hg 0.186 0.049 0.932
Pd 0.563 0.077 0.699
Pd 0.556 0.732 0.684
Br 0.995 0.008 0.007
Br 0.778 0.148 0.694
Br 0.478 0.769 0.523
Br 0.990 0.982 0.533
Br 0.023 0.352 0.025
Br 0.773 0.473 0.688
Br 0.474 0.116 0.543
Br 0.987 0.330 0.535
Br 0.011 0.682 0.032
Br 0.778 0.809 0.688
Br 0.451 0.415 0.489
Br 0.985 0.657 0.542
Br 0.332 0.651 0.675
Br 0.122 0.807 0.357
Br 0.800 0.468 0.153
Br 0.319 0.678 0.220
Br 0.345 0.011 0.710
Br 0.121 0.144 0.351
Br 0.789 0.800 0.147
Br 0.317 0.020 0.213
Br 0.304 0.323 0.666
Br 0.128 0.481 0.356
Br 0.798 0.139 0.146
Br 0.300 0.320 0.186
Br 0.654 0.325 0.348
Br 0.426 0.487 0.022
Br 0.120 0.161 0.815
Br 0.637 0.380 0.887
Br 0.667 0.659 0.348
Br 0.446 0.813 0.021
Br 0.117 0.482 0.824
Br 0.628 0.687 0.839
Br 0.666 0.990 0.348
Br 0.445 0.149 0.022
Br 0.128 0.811 0.826
Br 0.646 0.037 0.858
Na has 6 Br at 2.81–3.24 Å; Ca has 6 Br at 2.84–2.98 Å; Cu has 3 or 4 Br at 2.37–2.64 Å; Hg has 2 to 5 Br at 2.42–2.99 Å (uncounted ones from 3.00); Pd has 4 Br at 2.43–2.49 Å.
Volume 27.24 Å³/atom. Energy +2.0 meV/atom.
By those neighbours, the Na polyhedra share corners and edges with one another and form a three-dimensional network; no two Ca share an anion; the Cu polyhedra share corners and edges with one another and form sheets; the Hg polyhedra share corners with one another and form isolated groups; no two Pd share an anion. All the bonds between cations and anions together form a three-dimensional network.

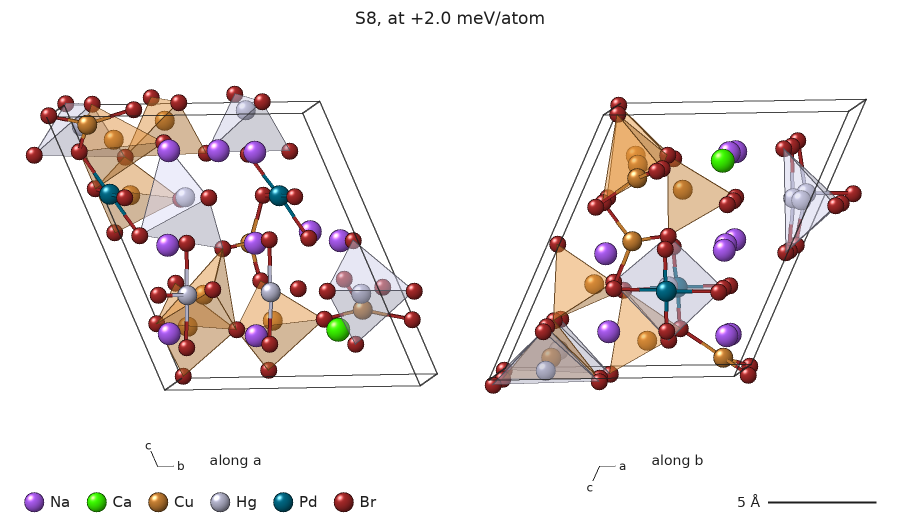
S8, at +2.0 meV/atom, seen along a (left) and along b (right), with its conventional cell outlined. Polyhedra are drawn round Cu and Hg where four to nine neighbours enclose it, and the bonds of Na and Ca are left out.

S9, with 63 atoms in the cell that was calculated:
P1; a 11.872, b 12.394, c 14.237, α 106.1, β 105.6, γ 110.9
Na 0.881 0.078 0.862
Na 0.877 0.409 0.873
Na 0.721 0.575 0.516
Na 0.381 0.555 0.844
Na 0.712 0.901 0.514
Na 0.718 0.233 0.512
Na 0.884 0.734 0.854
Na 0.565 0.076 0.188
Na 0.569 0.418 0.180
Ca 0.558 0.738 0.192
Cu 0.232 0.795 0.689
Cu 0.532 0.183 0.885
Cu 0.197 0.123 0.666
Cu 0.433 0.276 0.326
Cu 0.249 0.840 0.257
Cu 0.346 0.553 0.471
Cu 0.190 0.454 0.197
Cu 0.186 0.388 0.954
Cu 0.175 0.126 0.205
Hg 0.534 0.365 0.681
Hg 0.972 0.914 0.337
Hg 0.925 0.229 0.342
Hg 0.958 0.586 0.352
Hg 0.207 0.710 0.988
Hg 0.204 0.062 0.954
Pd 0.545 0.073 0.688
Pd 0.548 0.738 0.686
Br 0.011 0.997 0.014
Br 0.766 0.146 0.689
Br 0.465 0.782 0.530
Br 0.976 0.972 0.528
Br 0.012 0.335 0.016
Br 0.773 0.476 0.688
Br 0.469 0.124 0.537
Br 0.986 0.325 0.535
Br 0.011 0.683 0.032
Br 0.772 0.816 0.688
Br 0.457 0.430 0.491
Br 0.996 0.658 0.545
Br 0.324 0.652 0.678
Br 0.147 0.825 0.379
Br 0.816 0.479 0.159
Br 0.313 0.673 0.214
Br 0.326 0.007 0.695
Br 0.127 0.146 0.358
Br 0.792 0.795 0.149
Br 0.326 0.023 0.220
Br 0.302 0.325 0.665
Br 0.124 0.465 0.345
Br 0.799 0.130 0.147
Br 0.304 0.318 0.184
Br 0.661 0.329 0.349
Br 0.426 0.487 0.023
Br 0.126 0.158 0.821
Br 0.633 0.386 0.887
Br 0.659 0.660 0.350
Br 0.448 0.813 0.020
Br 0.115 0.481 0.825
Br 0.625 0.689 0.837
Br 0.658 0.989 0.348
Br 0.456 0.156 0.024
Br 0.139 0.816 0.830
Br 0.619 0.030 0.846
Na has 6 Br at 2.82–3.14 Å; Ca has 6 Br at 2.83–2.99 Å; Cu has 3 or 4 Br at 2.36–2.72 Å; Hg has 3 to 5 Br at 2.45–3.03 Å (uncounted ones from 3.01); Pd has 4 Br at 2.44–2.47 Å.
Volume 27.22 Å³/atom. Energy +2.0 meV/atom.
By those neighbours, the Na polyhedra share corners and edges with one another and form a three-dimensional network; no two Ca share an anion; the Cu polyhedra share corners and edges with one another and form chains; the Hg polyhedra share corners with one another and form isolated groups; no two Pd share an anion. All the bonds between cations and anions together form a three-dimensional network.

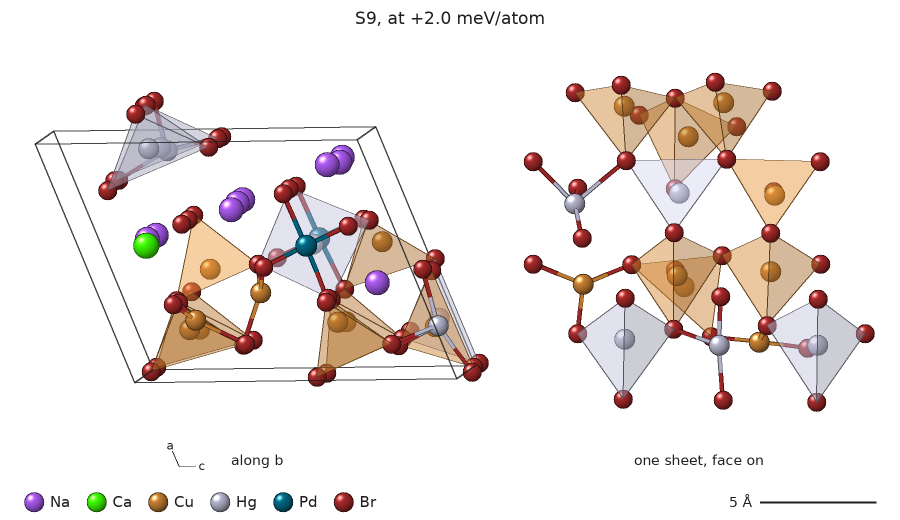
S9, at +2.0 meV/atom, seen along b (left) and as one sheet, face on (right), with its conventional cell outlined. Polyhedra are drawn round Cu and Hg where four to nine neighbours enclose it, and the bonds of Na and Ca are left out.

S10, with 63 atoms in the cell that was calculated:
P1; a 11.846, b 12.558, c 14.335, α 106.5, β 104.9, γ 110.9
Na 0.895 0.081 0.868
Na 0.890 0.404 0.866
Na 0.391 0.574 0.853
Na 0.235 0.754 0.539
Na 0.738 0.918 0.523
Na 0.718 0.236 0.510
Na 0.893 0.731 0.845
Na 0.563 0.060 0.174
Na 0.554 0.403 0.159
Ca 0.553 0.739 0.184
Cu 0.534 0.599 0.442
Cu 0.542 0.176 0.893
Cu 0.220 0.132 0.679
Cu 0.468 0.339 0.336
Cu 0.290 0.497 0.502
Cu 0.179 0.440 0.203
Cu 0.191 0.399 0.952
Cu 0.184 0.119 0.199
Cu 0.185 0.684 0.932
Hg 0.207 0.799 0.208
Hg 0.552 0.365 0.700
Hg 0.968 0.935 0.342
Hg 0.923 0.230 0.336
Hg 0.892 0.559 0.354
Hg 0.195 0.023 0.925
Pd 0.555 0.076 0.691
Pd 0.567 0.740 0.688
Br 0.021 0.992 0.013
Br 0.775 0.148 0.688
Br 0.488 0.775 0.528
Br 0.997 0.984 0.534
Br 0.023 0.339 0.019
Br 0.775 0.469 0.690
Br 0.474 0.124 0.541
Br 0.989 0.320 0.529
Br 0.023 0.670 0.015
Br 0.791 0.827 0.695
Br 0.462 0.440 0.502
Br 0.978 0.654 0.545
Br 0.339 0.649 0.676
Br 0.127 0.811 0.363
Br 0.813 0.474 0.163
Br 0.328 0.665 0.238
Br 0.338 0.010 0.701
Br 0.134 0.151 0.353
Br 0.798 0.796 0.155
Br 0.336 0.024 0.229
Br 0.321 0.333 0.676
Br 0.125 0.479 0.356
Br 0.807 0.132 0.144
Br 0.304 0.319 0.187
Br 0.656 0.314 0.336
Br 0.430 0.489 0.021
Br 0.140 0.158 0.826
Br 0.650 0.379 0.899
Br 0.658 0.656 0.344
Br 0.427 0.801 0.025
Br 0.118 0.468 0.813
Br 0.639 0.695 0.840
Br 0.666 0.987 0.347
Br 0.452 0.146 0.022
Br 0.138 0.794 0.815
Br 0.628 0.027 0.843
Na has 6 Br at 2.82–3.23 Å; Ca has 6 Br at 2.85–2.95 Å; Cu has 3 or 4 Br at 2.36–2.80 Å; Hg has 2 or 4 Br at 2.41–2.87 Å; Pd has 4 Br at 2.44–2.47 Å.
Volume 27.80 Å³/atom. Energy +2.0 meV/atom.
By those neighbours, the Na polyhedra share corners and edges with one another and form a three-dimensional network; no two Ca share an anion; the Cu polyhedra share corners with one another and form isolated groups; the Hg polyhedra share corners with one another and form isolated groups; no two Pd share an anion. All the bonds between cations and anions together form a three-dimensional network.

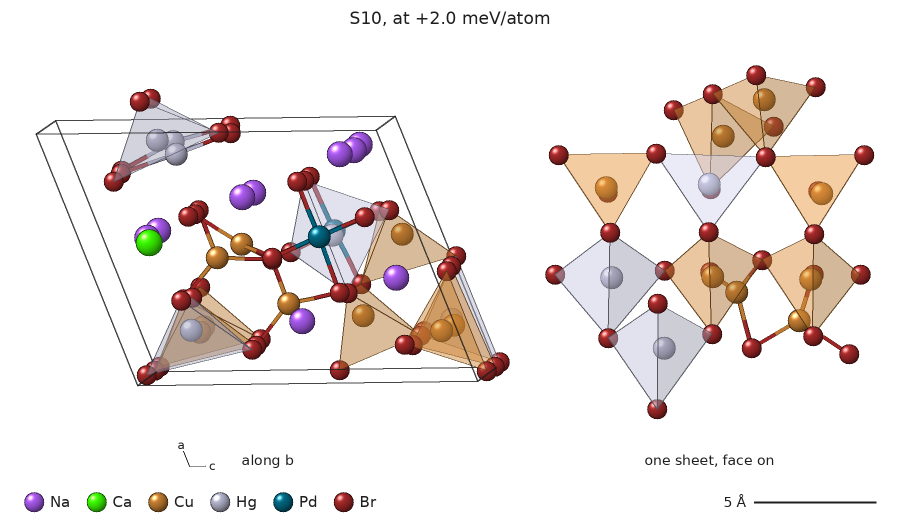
S10, at +2.0 meV/atom, seen along b (left) and as one sheet, face on (right), with its conventional cell outlined. Polyhedra are drawn round Cu and Hg where four to nine neighbours enclose it, and the bonds of Na and Ca are left out.

S11, with 63 atoms in the cell that was calculated:
P1; a 11.831, b 12.471, c 14.211, α 105.8, β 105.8, γ 110.6
Na 0.883 0.077 0.861
Na 0.875 0.405 0.868
Na 0.724 0.579 0.520
Na 0.374 0.554 0.836
Na 0.713 0.900 0.511
Na 0.713 0.225 0.507
Na 0.881 0.733 0.856
Na 0.561 0.072 0.182
Na 0.554 0.410 0.170
Ca 0.554 0.733 0.187
Cu 0.307 0.861 0.521
Cu 0.551 0.191 0.897
Cu 0.206 0.119 0.672
Cu 0.439 0.320 0.335
Cu 0.230 0.816 0.231
Cu 0.297 0.528 0.505
Cu 0.183 0.450 0.194
Cu 0.183 0.387 0.951
Cu 0.190 0.118 0.204
Hg 0.531 0.368 0.678
Hg 0.965 0.923 0.339
Hg 0.927 0.228 0.335
Hg 0.921 0.563 0.349
Hg 0.198 0.710 0.974
Hg 0.192 0.039 0.942
Pd 0.544 0.075 0.689
Pd 0.545 0.740 0.682
Br 0.006 0.994 0.013
Br 0.764 0.145 0.687
Br 0.459 0.774 0.520
Br 0.981 0.971 0.530
Br 0.008 0.331 0.012
Br 0.768 0.471 0.684
Br 0.463 0.121 0.535
Br 0.981 0.317 0.528
Br 0.005 0.670 0.028
Br 0.770 0.817 0.686
Br 0.455 0.448 0.501
Br 0.995 0.654 0.543
Br 0.322 0.659 0.677
Br 0.130 0.804 0.358
Br 0.805 0.466 0.155
Br 0.314 0.665 0.216
Br 0.322 0.994 0.691
Br 0.132 0.143 0.355
Br 0.794 0.793 0.149
Br 0.315 0.000 0.201
Br 0.297 0.319 0.664
Br 0.117 0.461 0.342
Br 0.796 0.123 0.141
Br 0.294 0.312 0.178
Br 0.646 0.322 0.348
Br 0.423 0.486 0.017
Br 0.128 0.156 0.821
Br 0.633 0.385 0.885
Br 0.657 0.655 0.346
Br 0.444 0.808 0.016
Br 0.109 0.477 0.819
Br 0.621 0.689 0.834
Br 0.658 0.984 0.343
Br 0.449 0.151 0.020
Br 0.124 0.804 0.821
Br 0.620 0.030 0.846
Na has 6 Br at 2.81–3.14 Å; Ca has 6 Br at 2.84–2.97 Å; Cu has 3 or 4 Br at 2.35–2.69 Å; Hg has 2 to 5 Br at 2.43–2.97 Å (uncounted ones from 3.02); Pd has 4 Br at 2.43–2.48 Å.
Volume 27.36 Å³/atom. Energy +2.1 meV/atom.
By those neighbours, the Na polyhedra share corners and edges with one another and form a three-dimensional network; no two Ca share an anion; the Cu polyhedra share corners with one another and form isolated groups and sheets; the Hg polyhedra share corners with one another and form isolated groups; no two Pd share an anion. All the bonds between cations and anions together form a three-dimensional network.

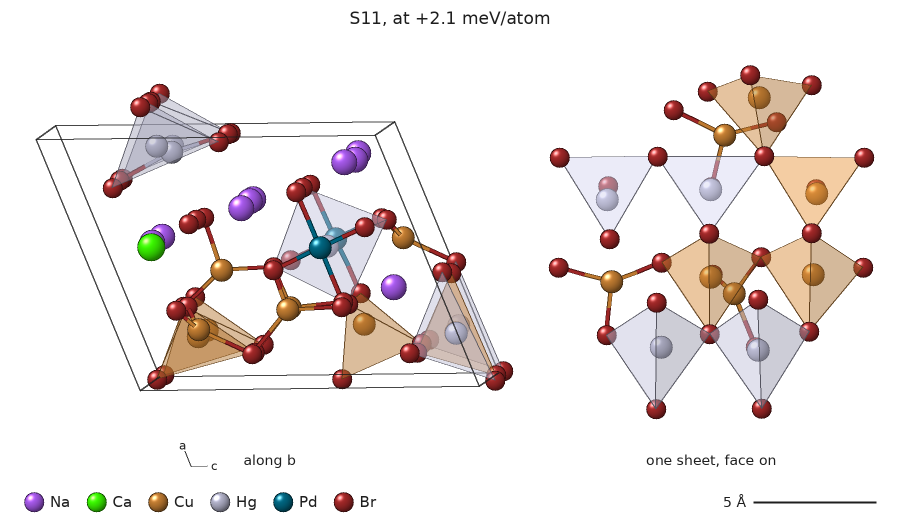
S11, at +2.1 meV/atom, seen along b (left) and as one sheet, face on (right), with its conventional cell outlined. Polyhedra are drawn round Cu and Hg where four to nine neighbours enclose it, and the bonds of Na and Ca are left out.

S12, with 63 atoms in the cell that was calculated:
P1; a 11.915, b 12.388, c 14.093, α 105.8, β 105.1, γ 111.0
Na 0.882 0.084 0.868
Na 0.881 0.410 0.867
Na 0.708 0.578 0.514
Na 0.239 0.757 0.538
Na 0.718 0.904 0.514
Na 0.721 0.234 0.510
Na 0.880 0.730 0.861
Na 0.559 0.076 0.185
Na 0.551 0.415 0.171
Ca 0.556 0.745 0.184
Cu 0.480 0.500 0.861
Cu 0.524 0.180 0.883
Cu 0.205 0.128 0.673
Cu 0.421 0.265 0.318
Cu 0.217 0.816 0.224
Cu 0.301 0.514 0.502
Cu 0.194 0.464 0.200
Cu 0.179 0.384 0.941
Cu 0.169 0.124 0.201
Hg 0.521 0.353 0.656
Hg 0.962 0.920 0.338
Hg 0.921 0.235 0.335
Hg 0.907 0.568 0.337
Hg 0.206 0.699 0.954
Hg 0.192 0.039 0.945
Pd 0.544 0.074 0.686
Pd 0.550 0.729 0.690
Br 0.004 0.994 0.015
Br 0.764 0.145 0.686
Br 0.477 0.767 0.528
Br 0.983 0.979 0.533
Br 0.016 0.343 0.018
Br 0.768 0.475 0.683
Br 0.465 0.116 0.528
Br 0.986 0.328 0.529
Br 0.027 0.681 0.030
Br 0.775 0.815 0.696
Br 0.445 0.422 0.484
Br 0.978 0.651 0.533
Br 0.326 0.641 0.678
Br 0.123 0.808 0.356
Br 0.796 0.468 0.144
Br 0.324 0.681 0.222
Br 0.328 0.011 0.697
Br 0.122 0.149 0.357
Br 0.794 0.801 0.146
Br 0.320 0.023 0.219
Br 0.308 0.338 0.682
Br 0.124 0.480 0.349
Br 0.794 0.136 0.140
Br 0.298 0.321 0.183
Br 0.652 0.330 0.346
Br 0.422 0.492 0.012
Br 0.125 0.157 0.823
Br 0.627 0.380 0.875
Br 0.663 0.663 0.342
Br 0.453 0.825 0.018
Br 0.110 0.470 0.809
Br 0.622 0.690 0.851
Br 0.665 0.994 0.346
Br 0.445 0.155 0.021
Br 0.120 0.805 0.815
Br 0.618 0.032 0.846
Na has 6 Br at 2.82–3.24 Å; Ca has 6 Br at 2.83–2.93 Å; Cu has 3 or 4 Br at 2.38–2.69 Å; Hg has 2 to 5 Br at 2.42–2.92 Å; Pd has 4 Br at 2.43–2.47 Å.
Volume 27.19 Å³/atom. Energy +2.1 meV/atom.
By those neighbours, the Na polyhedra share corners and edges with one another and form sheets; no two Ca share an anion; the Cu polyhedra share corners and edges with one another and form chains; the Hg polyhedra share corners with one another and form isolated groups; no two Pd share an anion. All the bonds between cations and anions together form a three-dimensional network.

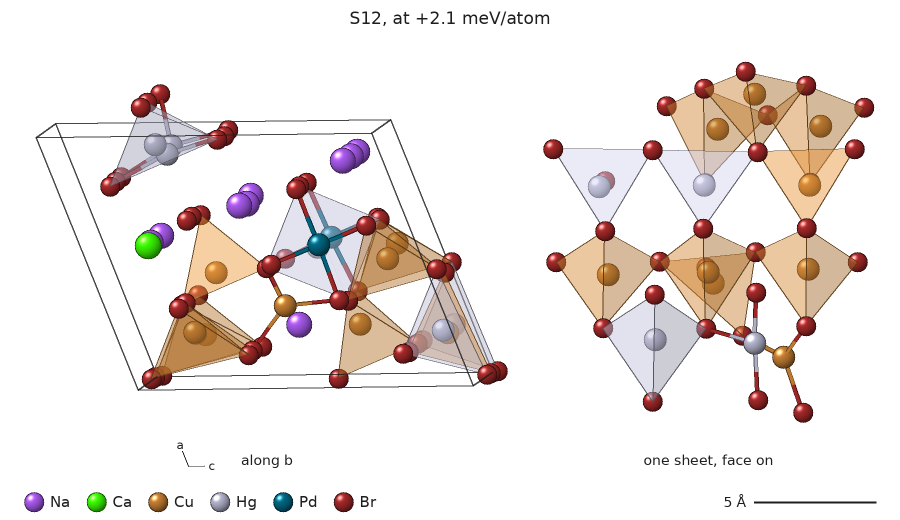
S12, at +2.1 meV/atom, seen along b (left) and as one sheet, face on (right), with its conventional cell outlined. Polyhedra are drawn round Cu and Hg where four to nine neighbours enclose it, and the bonds of Na and Ca are left out.

S15, with 63 atoms in the cell that was calculated:
P1; a 11.908, b 12.529, c 14.229, α 106.0, β 105.0, γ 111.2
Na 0.889 0.086 0.867
Na 0.883 0.413 0.871
Na 0.388 0.562 0.844
Na 0.231 0.760 0.537
Na 0.740 0.926 0.525
Na 0.721 0.243 0.513
Na 0.888 0.736 0.849
Na 0.565 0.074 0.184
Na 0.551 0.410 0.165
Ca 0.556 0.744 0.191
Cu 0.528 0.610 0.445
Cu 0.532 0.180 0.889
Cu 0.210 0.129 0.673
Cu 0.453 0.326 0.331
Cu 0.236 0.824 0.238
Cu 0.292 0.503 0.500
Cu 0.183 0.458 0.203
Cu 0.188 0.393 0.952
Cu 0.197 0.124 0.204
Hg 0.548 0.365 0.695
Hg 0.981 0.927 0.337
Hg 0.926 0.231 0.338
Hg 0.893 0.563 0.355
Hg 0.203 0.718 0.975
Hg 0.194 0.045 0.943
Pd 0.551 0.082 0.691
Pd 0.563 0.746 0.686
Br 0.012 0.999 0.016
Br 0.772 0.155 0.690
Br 0.486 0.786 0.526
Br 0.992 0.979 0.530
Br 0.017 0.342 0.019
Br 0.773 0.475 0.690
Br 0.471 0.126 0.537
Br 0.990 0.322 0.531
Br 0.009 0.677 0.027
Br 0.787 0.832 0.694
Br 0.460 0.444 0.500
Br 0.979 0.655 0.548
Br 0.336 0.654 0.674
Br 0.125 0.805 0.355
Br 0.806 0.475 0.163
Br 0.318 0.673 0.221
Br 0.335 0.015 0.701
Br 0.134 0.152 0.353
Br 0.792 0.799 0.153
Br 0.318 0.004 0.202
Br 0.315 0.330 0.668
Br 0.123 0.482 0.354
Br 0.803 0.135 0.145
Br 0.298 0.323 0.185
Br 0.651 0.320 0.341
Br 0.428 0.496 0.022
Br 0.135 0.164 0.825
Br 0.641 0.385 0.897
Br 0.658 0.660 0.348
Br 0.449 0.814 0.018
Br 0.121 0.484 0.822
Br 0.634 0.700 0.840
Br 0.663 0.993 0.349
Br 0.449 0.153 0.023
Br 0.137 0.812 0.823
Br 0.625 0.034 0.845
Na has 6 Br at 2.81–3.25 Å; Ca has 6 Br at 2.83–2.96 Å; Cu has 3 or 4 Br at 2.36–2.67 Å; Hg has 2 or 4 Br at 2.42–2.84 Å; Pd has 4 Br at 2.43–2.48 Å.
Volume 27.67 Å³/atom. Energy +2.2 meV/atom.
By those neighbours, the Na polyhedra share corners and edges with one another and form a three-dimensional network; no two Ca share an anion; the Cu polyhedra share corners with one another and form chains; the Hg polyhedra share corners with one another and form isolated groups; no two Pd share an anion. All the bonds between cations and anions together form a three-dimensional network.

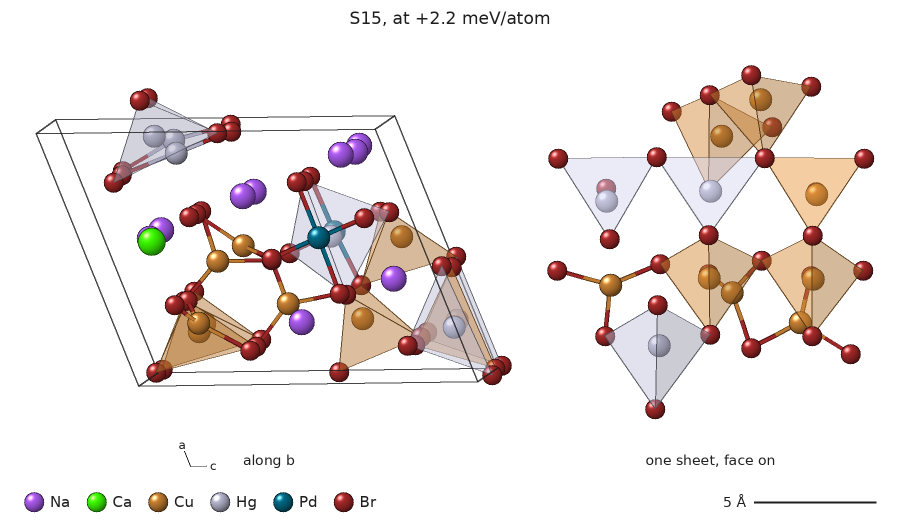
S15, at +2.2 meV/atom, seen along b (left) and as one sheet, face on (right), with its conventional cell outlined. Polyhedra are drawn round Cu and Hg where four to nine neighbours enclose it, and the bonds of Na and Ca are left out.

S57, with 63 atoms in the cell that was calculated:
P1; a 11.894, b 12.512, c 14.342, α 106.3, β 105.0, γ 111.0
Na 0.891 0.079 0.867
Na 0.887 0.404 0.870
Na 0.386 0.578 0.852
Na 0.232 0.740 0.540
Na 0.734 0.918 0.527
Na 0.713 0.238 0.513
Na 0.890 0.732 0.847
Na 0.555 0.059 0.174
Na 0.552 0.404 0.157
Ca 0.546 0.739 0.184
Cu 0.532 0.604 0.442
Cu 0.539 0.173 0.894
Cu 0.232 0.137 0.690
Cu 0.473 0.344 0.340
Cu 0.240 0.383 0.424
Cu 0.175 0.442 0.205
Cu 0.189 0.400 0.953
Cu 0.186 0.122 0.200
Cu 0.181 0.684 0.933
Hg 0.199 0.800 0.213
Hg 0.551 0.369 0.703
Hg 0.947 0.923 0.349
Hg 0.908 0.228 0.337
Hg 0.888 0.562 0.355
Hg 0.191 0.021 0.925
Pd 0.552 0.075 0.693
Pd 0.565 0.738 0.690
Br 0.020 0.994 0.016
Br 0.772 0.149 0.691
Br 0.486 0.774 0.530
Br 0.997 0.998 0.542
Br 0.022 0.337 0.021
Br 0.773 0.470 0.693
Br 0.472 0.124 0.545
Br 0.982 0.319 0.529
Br 0.022 0.672 0.018
Br 0.790 0.827 0.697
Br 0.467 0.444 0.504
Br 0.973 0.657 0.546
Br 0.342 0.649 0.679
Br 0.126 0.817 0.371
Br 0.813 0.480 0.164
Br 0.324 0.667 0.240
Br 0.335 0.005 0.702
Br 0.126 0.149 0.351
Br 0.798 0.805 0.159
Br 0.334 0.026 0.234
Br 0.319 0.333 0.676
Br 0.122 0.480 0.358
Br 0.800 0.132 0.144
Br 0.307 0.323 0.191
Br 0.657 0.315 0.336
Br 0.427 0.491 0.020
Br 0.138 0.158 0.827
Br 0.647 0.378 0.900
Br 0.656 0.657 0.343
Br 0.422 0.802 0.026
Br 0.113 0.468 0.814
Br 0.638 0.692 0.843
Br 0.662 0.987 0.349
Br 0.448 0.146 0.023
Br 0.133 0.793 0.815
Br 0.627 0.027 0.846
Na has 6 Br at 2.82–3.22 Å; Ca has 6 Br at 2.84–2.96 Å; Cu has 3 or 4 Br at 2.34–2.80 Å; Hg has 2 or 4 Br at 2.41–2.89 Å; Pd has 4 Br at 2.43–2.47 Å.
Volume 27.83 Å³/atom. Energy +3.9 meV/atom.
By those neighbours, the Na polyhedra share corners and edges with one another and form a three-dimensional network; no two Ca share an anion; the Cu polyhedra share corners with one another and form isolated groups; the Hg polyhedra share corners with one another and form isolated groups; no two Pd share an anion. All the bonds between cations and anions together form a three-dimensional network.

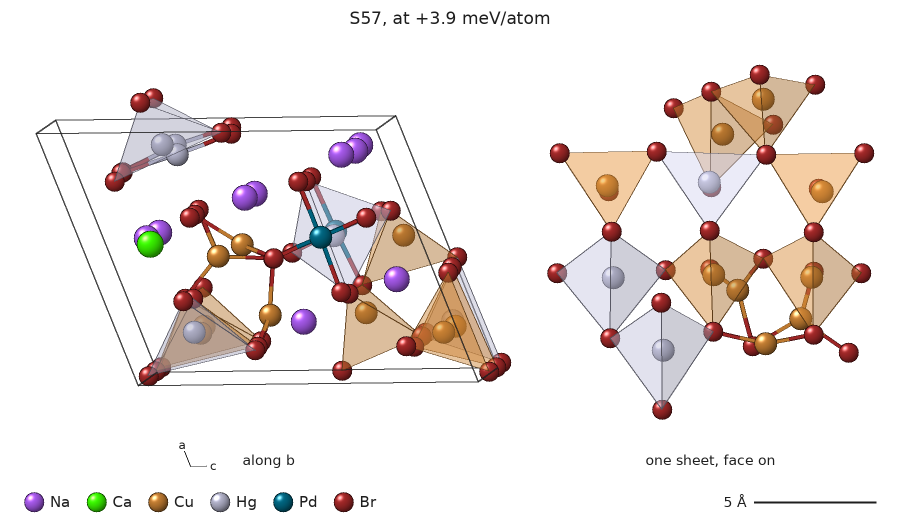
S57, at +3.9 meV/atom, seen along b (left) and as one sheet, face on (right), with its conventional cell outlined. Polyhedra are drawn round Cu and Hg where four to nine neighbours enclose it, and the bonds of Na and Ca are left out.

S89, with 63 atoms in the cell that was calculated:
P1; a 11.943, b 12.501, c 14.224, α 105.9, β 105.1, γ 111.1
Na 0.890 0.084 0.861
Na 0.885 0.417 0.869
Na 0.391 0.567 0.840
Na 0.238 0.749 0.538
Na 0.742 0.929 0.526
Na 0.721 0.247 0.512
Na 0.893 0.741 0.849
Na 0.567 0.077 0.180
Na 0.560 0.415 0.162
Ca 0.556 0.747 0.189
Cu 0.537 0.618 0.446
Cu 0.535 0.183 0.886
Cu 0.225 0.135 0.677
Cu 0.463 0.330 0.332
Cu 0.244 0.840 0.246
Cu 0.253 0.366 0.351
Cu 0.149 0.481 0.195
Cu 0.193 0.394 0.946
Cu 0.201 0.132 0.208
Hg 0.551 0.373 0.693
Hg 0.968 0.913 0.340
Hg 0.922 0.234 0.340
Hg 0.899 0.567 0.354
Hg 0.206 0.720 0.972
Hg 0.198 0.047 0.942
Pd 0.557 0.085 0.690
Pd 0.570 0.750 0.689
Br 0.019 0.007 0.017
Br 0.776 0.160 0.689
Br 0.491 0.788 0.528
Br 0.998 0.995 0.534
Br 0.022 0.343 0.014
Br 0.775 0.480 0.688
Br 0.476 0.130 0.537
Br 0.989 0.327 0.532
Br 0.016 0.683 0.027
Br 0.793 0.833 0.693
Br 0.465 0.451 0.498
Br 0.983 0.660 0.546
Br 0.350 0.669 0.685
Br 0.134 0.815 0.362
Br 0.816 0.483 0.162
Br 0.320 0.683 0.221
Br 0.340 0.014 0.699
Br 0.131 0.151 0.352
Br 0.797 0.807 0.153
Br 0.326 0.015 0.206
Br 0.319 0.333 0.665
Br 0.133 0.485 0.358
Br 0.808 0.142 0.146
Br 0.306 0.330 0.185
Br 0.660 0.324 0.337
Br 0.432 0.500 0.021
Br 0.140 0.167 0.823
Br 0.645 0.390 0.896
Br 0.664 0.665 0.345
Br 0.452 0.819 0.018
Br 0.124 0.487 0.820
Br 0.643 0.703 0.842
Br 0.665 0.996 0.347
Br 0.453 0.157 0.021
Br 0.140 0.815 0.821
Br 0.632 0.041 0.847
Na has 6 Br at 2.81–3.21 Å; Ca has 6 Br at 2.84–2.95 Å; Cu has 3 or 4 Br at 2.35–2.66 Å; Hg has 2 or 4 Br at 2.41–2.87 Å; Pd has 4 Br at 2.43–2.47 Å.
Volume 27.71 Å³/atom. Energy +4.5 meV/atom.
By those neighbours, the Na polyhedra share corners and edges with one another and form a three-dimensional network; no two Ca share an anion; the Cu polyhedra share corners and edges with one another and form chains; the Hg polyhedra share corners with one another and form isolated groups; no two Pd share an anion. All the bonds between cations and anions together form a three-dimensional network.

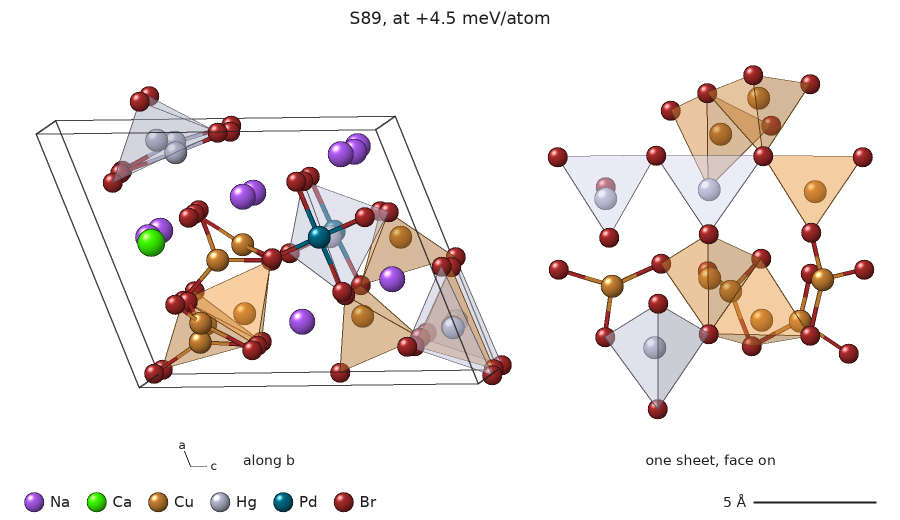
S89, at +4.5 meV/atom, seen along b (left) and as one sheet, face on (right), with its conventional cell outlined. Polyhedra are drawn round Cu and Hg where four to nine neighbours enclose it, and the bonds of Na and Ca are left out.

The lowest state's formation energy from the elements is -0.933 eV per atom. It lies at +37.7 meV/atom against the lowest mixture of the competing phases that were tried. At 0 K in this potential, Na9CaCu9Hg6Pd2Br36 is unstable against decomposition into HgBr2, NaBr, PdBr2, CaBr2 and CuBr. In this potential, at 100, 200, 300 and 450 K Na9CaCu9Hg6Pd2Br36 is unstable, and would split into CaBr2, CuBr, HgBr2, NaBr and PdBr2; at 600 K it is unstable, and would split into CuBr, NaBr, NaCaBr3, PdBr2 and HgBr2 gas; at 750 and 900 K it is unstable, and would split into CuBr, Na3Ca2Br7, NaBr, PdBr2 and HgBr2 gas.
